# Photoelasticity: CsAlSnAs2, polymorph F1

The nominal charges in CsAlSnAs2 are Cs +1, Al +3, Sn +2 and As -3.

## Ordering F1-1 (C2/m)

It stands for 84% of the polymorph at 300 K. Its modes are its own, so what follows isn't averaged with other orderings.

The modes are from r²SCAN+rVV10, and the response to a field from r²SCAN, in our DFT code.

A strain changes the refractive indices. The photoelastic tensor p is the slope of the inverse of ε∞ against the strain.

The relaxed cell was strained in each of the six ways, in both senses, with the atoms held at their fractional places. The stress in GPa, positive in tension, and the forces in eV/Å are from r²SCAN+rVV10 on a mesh of 9×4×2 k-points. ε∞ is from r²SCAN on a mesh of 6×3×2. That was only the starting mesh: at a gap of 1.13 eV our DFT code was left to choose the final one, which needn't settle ε∞ itself, and a finer start needn't end on a finer mesh. Shears are engineering strains, and tensors are listed as xx, yy, zz, yz, xz and xy. Our DFT code returned:

```
strain xx +1%
stress 0.8237 0.2794 0.1859 0.0001 0.0346 0.0000
ε∞ 6.368297 8.863443 8.703765 0.000000 -0.857123 0.000000
Al1 -0.05404 -0.00001 -0.04514
Al2 0.06678 0.00005 -0.00595
Al3 -0.06678 -0.00005 0.00595
Al4 0.05404 0.00001 0.04514
As1 0.07906 -0.00009 0.00943
As2 -0.03808 -0.00001 0.00956
As3 -0.15333 0.00010 -0.01000
As4 0.11330 -0.00009 -0.01038
As5 0.03808 0.00001 -0.00956
As6 -0.11330 0.00009 0.01038
As7 0.15333 -0.00010 0.01000
As8 -0.07906 0.00009 -0.00943
Sn1 -0.05968 -0.00003 -0.03745
Sn2 0.05968 0.00003 0.03745
Sn3 -0.03640 0.00003 0.01999
Sn4 0.03640 -0.00003 -0.01999
Cs1 0.00000 0.00000 0.00000
Cs2 -0.00871 -0.00002 0.00847
Cs3 0.00871 0.00002 -0.00847
Cs4 0.00000 0.00000 0.00000

strain xx -1%
stress -0.9072 -0.2546 -0.2190 0.0001 -0.0362 -0.0001
ε∞ 6.373152 8.903719 8.736549 0.000000 -0.834548 0.000000
Al1 0.06147 -0.00001 0.04998
Al2 -0.07719 0.00006 0.00910
Al3 0.07719 -0.00006 -0.00910
Al4 -0.06147 0.00001 -0.04998
As1 -0.08105 -0.00009 -0.01167
As2 0.04076 -0.00001 -0.00832
As3 0.17218 0.00012 0.00992
As4 -0.11214 -0.00009 0.01149
As5 -0.04076 0.00001 0.00832
As6 0.11214 0.00009 -0.01149
As7 -0.17218 -0.00012 -0.00992
As8 0.08105 0.00009 0.01167
Sn1 0.07192 -0.00003 0.04204
Sn2 -0.07192 0.00003 -0.04204
Sn3 0.03850 0.00004 -0.02293
Sn4 -0.03850 -0.00004 0.02293
Cs1 0.00000 0.00000 0.00000
Cs2 0.00446 -0.00003 -0.01071
Cs3 -0.00446 0.00003 0.01071
Cs4 0.00000 0.00000 0.00000

strain yy +1%
stress 0.2441 0.9939 0.1669 0.0001 -0.0741 0.0000
ε∞ 6.367227 8.988073 8.733379 0.000000 -0.875501 0.000000
Al1 0.05460 -0.00001 -0.01527
Al2 -0.00497 0.00005 -0.05942
Al3 0.00497 -0.00005 0.05942
Al4 -0.05460 0.00001 0.01527
As1 0.05951 -0.00009 -0.04102
As2 -0.05582 -0.00001 0.02361
As3 -0.04156 0.00010 -0.05272
As4 0.05930 -0.00009 -0.00401
As5 0.05582 0.00001 -0.02361
As6 -0.05930 0.00009 0.00401
As7 0.04156 -0.00010 0.05272
As8 -0.05951 0.00009 0.04102
Sn1 0.05017 -0.00003 -0.03687
Sn2 -0.05017 0.00003 0.03687
Sn3 -0.06720 0.00004 0.02161
Sn4 0.06720 -0.00004 -0.02161
Cs1 0.00000 0.00000 0.00000
Cs2 -0.00799 -0.00003 -0.00840
Cs3 0.00799 0.00003 0.00840
Cs4 0.00000 0.00000 0.00000

strain yy -1%
stress -0.2905 -1.0214 -0.2003 0.0001 0.0808 0.0000
ε∞ 6.375312 8.783561 8.711954 0.000000 -0.818403 0.000000
Al1 -0.06384 -0.00001 0.01952
Al2 0.01104 0.00005 0.06908
Al3 -0.01104 -0.00005 -0.06908
Al4 0.06384 0.00001 -0.01952
As1 -0.06409 -0.00009 0.04471
As2 0.06513 -0.00001 -0.02644
As3 0.04920 0.00011 0.05897
As4 -0.06103 -0.00009 0.00475
As5 -0.06513 0.00001 0.02644
As6 0.06103 0.00009 -0.00475
As7 -0.04920 -0.00011 -0.05897
As8 0.06409 0.00009 -0.04471
Sn1 -0.05134 -0.00003 0.04271
Sn2 0.05134 0.00003 -0.04271
Sn3 0.07300 0.00003 -0.02316
Sn4 -0.07300 -0.00003 0.02316
Cs1 0.00000 0.00000 0.00000
Cs2 0.00422 -0.00003 0.00747
Cs3 -0.00422 0.00003 -0.00747
Cs4 0.00000 0.00000 0.00000

strain zz +1%
stress 0.1805 0.1991 0.9485 0.0001 0.0557 0.0000
ε∞ 6.352060 8.872559 8.821386 0.000000 -0.870079 0.000000
Al1 -0.00359 -0.00001 0.08522
Al2 -0.02895 0.00005 0.00090
Al3 0.02895 -0.00005 -0.00090
Al4 0.00359 0.00001 -0.08522
As1 0.03041 -0.00008 -0.01553
As2 -0.03636 -0.00001 -0.07300
As3 0.00046 0.00011 -0.04501
As4 -0.01204 -0.00009 0.14358
As5 0.03636 0.00001 0.07300
As6 0.01204 0.00009 -0.14358
As7 -0.00046 -0.00011 0.04501
As8 -0.03041 0.00008 0.01553
Sn1 0.05105 -0.00003 0.01481
Sn2 -0.05105 0.00003 -0.01481
Sn3 0.05629 0.00003 0.01659
Sn4 -0.05629 -0.00003 -0.01659
Cs1 0.00000 0.00000 0.00000
Cs2 -0.00238 -0.00003 -0.00630
Cs3 0.00238 0.00003 0.00630
Cs4 0.00000 0.00000 0.00000

strain zz -1%
stress -0.2247 -0.1675 -1.0440 0.0001 -0.0652 -0.0001
ε∞ 6.389555 8.892984 8.626043 0.000000 -0.822223 0.000000
Al1 0.00230 -0.00001 -0.09985
Al2 0.03565 0.00006 -0.00250
Al3 -0.03565 -0.00006 0.00250
Al4 -0.00230 0.00001 0.09985
As1 -0.03420 -0.00010 0.01336
As2 0.04447 -0.00002 0.08560
As3 0.00437 0.00011 0.04538
As4 0.01787 -0.00010 -0.15864
As5 -0.04447 0.00002 -0.08560
As6 -0.01787 0.00010 0.15864
As7 -0.00437 -0.00011 -0.04538
As8 0.03420 0.00010 -0.01336
Sn1 -0.05425 -0.00004 -0.02341
Sn2 0.05425 0.00004 0.02341
Sn3 -0.06322 0.00004 -0.01783
Sn4 0.06322 -0.00004 0.01783
Cs1 0.00000 0.00000 0.00000
Cs2 -0.00196 -0.00003 0.00630
Cs3 0.00196 0.00003 -0.00630
Cs4 0.00000 0.00000 0.00000

strain yz +2%
stress -0.0232 0.0060 -0.0286 0.6336 0.0031 -0.1897
ε∞ 6.371928 8.891337 8.726270 0.069224 -0.847151 -0.019159
Al1 -0.00357 -0.04566 0.00119
Al2 0.00442 -0.14451 0.00784
Al3 -0.00442 0.14451 -0.00784
Al4 0.00357 0.04566 -0.00119
As1 -0.00434 -0.11230 0.00494
As2 0.00321 0.04580 -0.00008
As3 0.00474 -0.15004 0.00334
As4 0.00179 0.02344 0.00060
As5 -0.00321 -0.04580 0.00008
As6 -0.00179 -0.02344 -0.00060
As7 -0.00474 0.15004 -0.00334
As8 0.00434 0.11230 -0.00494
Sn1 -0.00302 -0.09377 0.00500
Sn2 0.00302 0.09377 -0.00500
Sn3 0.00189 0.02228 -0.00197
Sn4 -0.00189 -0.02228 0.00197
Cs1 0.00000 0.00000 0.00000
Cs2 -0.00090 -0.02447 0.00222
Cs3 0.00090 0.02447 -0.00222
Cs4 0.00000 0.00000 0.00000

strain yz -2%
stress -0.0231 0.0060 -0.0286 -0.6334 0.0031 0.1896
ε∞ 6.372036 8.891375 8.725729 -0.069900 -0.847169 0.019840
Al1 -0.00358 0.04564 0.00118
Al2 0.00440 0.14461 0.00784
Al3 -0.00440 -0.14461 -0.00784
Al4 0.00358 -0.04564 -0.00118
As1 -0.00432 0.11212 0.00495
As2 0.00322 -0.04583 -0.00007
As3 0.00474 0.15025 0.00333
As4 0.00181 -0.02363 0.00059
As5 -0.00322 0.04583 0.00007
As6 -0.00181 0.02363 -0.00059
As7 -0.00474 -0.15025 -0.00333
As8 0.00432 -0.11212 -0.00495
Sn1 -0.00303 0.09370 0.00497
Sn2 0.00303 -0.09370 -0.00497
Sn3 0.00188 -0.02221 -0.00200
Sn4 -0.00188 0.02221 0.00200
Cs1 0.00000 0.00000 0.00000
Cs2 -0.00089 0.02441 0.00224
Cs3 0.00089 -0.02441 -0.00224
Cs4 0.00000 0.00000 0.00000

strain xz +2%
stress 0.0433 -0.1383 0.0869 0.0001 0.6743 -0.0001
ε∞ 6.366918 8.889573 8.762628 0.000000 -0.806000 0.000000
Al1 -0.06990 -0.00001 -0.02817
Al2 -0.00215 0.00005 -0.07612
Al3 0.00215 -0.00005 0.07612
Al4 0.06990 0.00001 0.02817
As1 -0.00460 -0.00008 0.15700
As2 -0.02022 -0.00001 -0.10750
As3 -0.03329 0.00011 -0.04910
As4 0.03201 -0.00009 0.02578
As5 0.02022 0.00001 0.10750
As6 -0.03201 0.00009 -0.02578
As7 0.03329 -0.00011 0.04910
As8 0.00460 0.00008 -0.15700
Sn1 -0.08436 -0.00003 0.11607
Sn2 0.08436 0.00003 -0.11607
Sn3 0.04299 0.00004 0.10932
Sn4 -0.04299 -0.00004 -0.10932
Cs1 0.00000 0.00000 0.00000
Cs2 0.00839 -0.00003 0.00929
Cs3 -0.00839 0.00003 -0.00929
Cs4 0.00000 0.00000 0.00000

strain xz -2%
stress -0.0986 0.1713 -0.1552 0.0001 -0.6912 0.0000
ε∞ 6.380162 8.882643 8.694452 0.000000 -0.889446 0.000000
Al1 0.07015 -0.00001 0.02881
Al2 0.00845 0.00005 0.07128
Al3 -0.00845 -0.00005 -0.07128
Al4 -0.07015 0.00001 -0.02881
As1 -0.00425 -0.00009 -0.16342
As2 0.02163 -0.00001 0.11373
As3 0.03880 0.00011 0.04889
As4 -0.03129 -0.00009 -0.02873
As5 -0.02163 0.00001 -0.11373
As6 0.03129 0.00009 0.02873
As7 -0.03880 -0.00011 -0.04889
As8 0.00425 0.00009 0.16342
Sn1 0.08579 -0.00004 -0.11565
Sn2 -0.08579 0.00004 0.11565
Sn3 -0.05636 0.00003 -0.11427
Sn4 0.05636 -0.00003 0.11427
Cs1 0.00000 0.00000 0.00000
Cs2 -0.01365 -0.00003 -0.01354
Cs3 0.01365 0.00003 0.01354
Cs4 0.00000 0.00000 0.00000

strain xy +2%
stress -0.0404 -0.0043 -0.0174 -0.1897 0.0078 0.7623
ε∞ 6.372795 8.891354 8.722980 -0.031010 -0.846568 0.078035
Al1 -0.00635 0.13417 0.00279
Al2 0.00177 -0.03915 0.00411
Al3 -0.00177 0.03915 -0.00411
Al4 0.00635 -0.13417 -0.00279
As1 -0.00389 0.16232 0.00268
As2 0.00457 -0.17111 -0.00115
As3 0.00325 -0.09999 0.00418
As4 -0.00801 0.18486 0.00139
As5 -0.00457 0.17111 0.00115
As6 0.00801 -0.18486 -0.00139
As7 -0.00325 0.09999 -0.00418
As8 0.00389 -0.16232 -0.00268
Sn1 -0.00220 0.10928 0.00351
Sn2 0.00220 -0.10928 -0.00351
Sn3 0.01104 -0.15998 -0.00134
Sn4 -0.01104 0.15998 0.00134
Cs1 0.00000 0.00000 0.00000
Cs2 -0.00169 -0.01888 -0.00127
Cs3 0.00169 0.01888 0.00127
Cs4 0.00000 0.00000 0.00000

strain xy -2%
stress -0.0404 -0.0043 -0.0175 0.1899 0.0078 -0.7624
ε∞ 6.373147 8.891620 8.722827 0.030670 -0.847116 -0.077322
Al1 -0.00634 -0.13419 0.00279
Al2 0.00178 0.03926 0.00410
Al3 -0.00178 -0.03926 -0.00410
Al4 0.00634 0.13419 -0.00279
As1 -0.00390 -0.16250 0.00268
As2 0.00457 0.17109 -0.00117
As3 0.00325 0.10021 0.00419
As4 -0.00801 -0.18504 0.00140
As5 -0.00457 -0.17109 0.00117
As6 0.00801 0.18504 -0.00140
As7 -0.00325 -0.10021 -0.00419
As8 0.00390 0.16250 -0.00268
Sn1 -0.00221 -0.10935 0.00353
Sn2 0.00221 0.10935 -0.00353
Sn3 0.01104 0.16005 -0.00133
Sn4 -0.01104 -0.16005 0.00133
Cs1 0.00000 0.00000 0.00000
Cs2 -0.00170 0.01882 -0.00128
Cs3 0.00170 -0.01882 0.00128
Cs4 0.00000 0.00000 0.00000
```

For the strain xx, ε∞ xx has the slope (6.368297 − 6.373152)/0.02 = -0.2428. The slope of the inverse is −ε∞⁻¹ (slope) ε∞⁻¹. Here and for the indices, ε∞ is the unstrained one of the permittivity's run, from a mesh of 9×4×3, whose xx, yy, zz, yz, xz and xy are 6.3690, 8.8967, 8.7171, 0.0000, -0.8455, 0.0000. With the light's pairs xx, yy, zz, yz, xz and xy as rows and the strains as columns, and averaged over the symmetry, p with the atoms held is:

```
 0.012   0.024   0.057   0.000  -0.002   0.000
 0.025  -0.129   0.013   0.000  -0.002   0.000
 0.026  -0.004  -0.123   0.000  -0.030   0.000
 0.000   0.000   0.000  -0.044   0.000   0.013
 0.025   0.053   0.032   0.000  -0.041   0.000
 0.000   0.000   0.000   0.011   0.000  -0.067
```

The strain's forces shift the atoms by the inverse of the force constants times those forces, and the Raman tensors turn the shifts into a further change of ε∞, 4π/V times their product. That adds:

```
 0.123   0.049   0.041   0.000   0.015   0.000
 0.042   0.021   0.015   0.000   0.013   0.000
 0.053   0.003   0.088   0.000   0.053   0.000
 0.000   0.000   0.000   0.006   0.000  -0.013
 0.027   0.014   0.024   0.000   0.010   0.000
 0.000   0.000   0.000  -0.002   0.000   0.034
```

So the whole tensor is:

```
 0.135   0.073   0.098   0.000   0.012   0.000
 0.067  -0.108   0.028   0.000   0.011   0.000
 0.079  -0.001  -0.035   0.000   0.023   0.000
 0.000   0.000   0.000  -0.038   0.000   0.000
 0.052   0.067   0.056   0.000  -0.031   0.000
 0.000   0.000   0.000   0.010   0.000  -0.033
```

The strain yy was repeated from a mesh of 9×4×3, which returned these values of ε∞ for its two senses:

```
6.367456 9.002169 8.733463 0.000000 -0.876335 0.000000
6.374904 8.803659 8.711480 0.000000 -0.818522 0.000000
```

Its largest entry is p₁₁ = 0.135. The entries with the atoms held miss the crystal's symmetry by up to 0.0002, the tests of the frequencies move the ions' part by up to 0.0001, and an error of 1% in every Raman tensor, half of the largest change that the finer mesh made in a tensor's square, by up to 0.0008. That repeat moves its column by up to 0.0038. In quadrature, and rounded up, that is ±0.004. The cutoff and the size of the strains weren't tested.

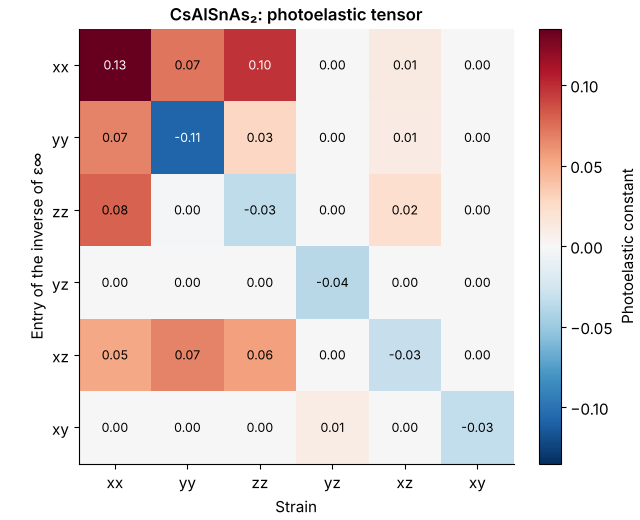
The photoelastic constants of ordering F1-1 (C2/m), with the atoms free: the change of each entry of the inverse of ε∞ for each strain.

The same stresses and forces give the elastic constants in GPa, with the atoms free:

```
46.6  15.7  21.0   0.0  -1.2   0.0
15.7  83.8  17.5   0.0  -4.6   0.0
21.0  17.5  66.4   0.0  -2.9   0.0
 0.0   0.0   0.0  20.5   0.0  -8.4
-1.2  -4.6  -2.9   0.0  21.6   0.0
 0.0   0.0   0.0  -8.4   0.0  16.5
```

Their inverse gives the strains for a pressure of 1 GPa as -1.5249, -0.7518, -0.8414, 0.0000, -0.3592, 0.0000%. Through p, ε∞ then changes by 0.12374, 0.03822 and 0.05339 along x, y and z, and over 2n that is 0.02451, 0.00641 and 0.00904 in the index for each GPa.

Sound bends light in proportion to n⁶p²/ρv³. The density ρ is 4683 kg/m³, and the speed v of a compression along each axis, taken as √(C/ρ) with that axis's own constant, is 3154, 4231 and 3766 m/s. With the light's polarisation as rows and the sound's direction as columns, the figures in 10⁻¹⁵ s³/kg are:

```
32.02   3.83   9.93
21.53  23.26   2.22
28.39   0.00   3.20
```

That leaves out the coupling to shear waves along an axis of low symmetry.

The error bars are numerical, and rounded up. They leave out the functional's own error, which is usually the larger, and all effects of temperature.

```
Our DFT code, r²SCAN+rVV10, the stress and forces of a strained cell: 20 atoms (C2/m at rest), 9×4×2 k-points, 500 eV, 4 s (median of 12 runs) on one NVIDIA GB200 GPU
Our DFT code, r²SCAN, ε∞ of a strained cell: 20 atoms (C2/m at rest), 6×3×2 k-points, 500 eV, 106 s (median of 12 runs) on one NVIDIA GB200 GPU
Our DFT code, r²SCAN, ε∞ of a strained cell, from a finer mesh: 20 atoms (C2/m at rest), 9×4×3 k-points, 500 eV, 5.1 min (median of 2 runs) on one NVIDIA GB200 GPU
```
